# Phonon polaritons: HgXe2F6, polymorph S1

The nominal charges in HgXe2F6 are Hg +2, Xe +2 and F -1.

The modes are from r²SCAN+rVV10, and the response to a field from r²SCAN, in our DFT code.

Light and a polar vibration of the same frequency mix into a phonon polariton. Its wave vector is k = 2πν√ε(ν), where ε(ν) is ε∞ plus each mode's S/(ν₀² − ν²). The strengths S follow from the Born charges and the modes, and are printed in the log of the infrared spectrum.

With ε∞ of 2.570, 2.510 and 3.572 along x, y and z, and without damping, these give the following. A dash marks a negative permittivity, at which no wave travels.

| cm⁻¹ | ε xx | ε yy | ε zz | k/2π along x, y, z's fields (cm⁻¹) |
| --- | --- | --- | --- | --- |
| 10.4 | 6.26 | 5.39 | 7.29 | 26 24 28 |
| 20.4 | 4.24 | 5.38 | 7.35 | 42 47 55 |
| 30.4 | 6.64 | 5.45 | 7.52 | 78 71 83 |
| 40.4 | 7.06 | 5.57 | 7.62 | 107 95 111 |
| 50.4 | 7.35 | 5.69 | 12.14 | 137 120 176 |
| 60.4 | 9.70 | 5.78 | 8.20 | 188 145 173 |
| 70.4 | 9.62 | 6.04 | -8.32 | 218 173 – |
| 80.4 | 74.01 | 6.33 | 6.68 | 692 202 208 |
| 90.4 | 1.55 | 6.77 | 6.62 | 113 235 233 |
| 100.4 | 5.89 | 7.52 | 8.73 | 244 275 297 |
| 110.4 | -4.11 | 9.21 | 6.15 | – 335 274 |
| 120.4 | -0.36 | 4.25 | 6.77 | – 248 313 |
| 130.4 | 2.90 | 6.23 | 7.20 | 222 325 350 |
| 140.4 | 3.04 | 13.24 | 5.30 | 245 511 323 |
| 150.4 | 1.61 | 21.30 | 7.63 | 191 694 416 |
| 160.4 | 3.09 | -134.02 | 8.55 | 282 – 469 |
| 170.4 | 3.97 | -13.16 | 9.67 | 339 – 530 |
| 180.4 | 5.16 | -2.97 | 11.82 | 410 – 620 |
| 190.4 | 8.24 | 1.71 | 18.77 | 546 249 825 |
| 200.4 | -117.10 | 25.45 | 68.37 | – 1011 1657 |
| 210.4 | -4.23 | -3.91 | -2.07 | – – – |
| 220.4 | -0.31 | -2.43 | 0.97 | – – 217 |
| 230.4 | 0.92 | -1.25 | 2.23 | 221 – 344 |
| 240.4 | 1.55 | -0.83 | 3.39 | 299 – 443 |
| 250.4 | 1.97 | 0.26 | 4.10 | 351 127 507 |
| 260.4 | 2.29 | 7.97 | 4.69 | 394 735 564 |
| 270.4 | 2.57 | -0.01 | 4.68 | 433 – 585 |
| 280.4 | 2.85 | 0.65 | 5.22 | 473 226 640 |
| 290.4 | 3.15 | 0.91 | 5.57 | 515 277 685 |
| 300.4 | 3.56 | 1.10 | 5.91 | 567 315 730 |
| 310.4 | 4.17 | 1.25 | 6.29 | 634 347 778 |
| 320.4 | 5.34 | 1.37 | 4.61 | 740 375 688 |
| 330.4 | 9.11 | 1.47 | 6.87 | 997 400 866 |
| 340.4 | -36.38 | 1.55 | 7.39 | – 424 925 |
| 350.4 | -2.72 | 1.63 | 7.99 | – 447 990 |
| 360.4 | -0.31 | 1.69 | 8.78 | – 469 1068 |
| 370.4 | 0.60 | 1.75 | 9.91 | 287 490 1166 |
| 380.4 | 1.11 | 1.80 | 11.74 | 400 511 1303 |
| 390.4 | 1.46 | 1.85 | 15.46 | 471 531 1535 |
| 400.4 | 1.76 | 1.89 | 28.99 | 531 550 2156 |
| 410.4 | 2.18 | 1.93 | -21.01 | 605 569 – |
| 420.4 | 9.35 | 1.96 | -21.22 | 1286 588 – |
| 430.4 | 1.47 | 1.99 | -5.63 | 522 607 – |
| 440.4 | 0.50 | 2.02 | 0.56 | 312 626 330 |
| 450.4 | 1.72 | 2.04 | 2.84 | 591 644 760 |
| 460.4 | 1.95 | 2.07 | 4.73 | 643 662 1001 |
| 470.4 | 2.22 | 2.09 | 6.98 | 701 680 1242 |
| 480.4 | -0.26 | 2.11 | 6.27 | – 698 1203 |
| 490.4 | 2.08 | 2.13 | 15.52 | 707 715 1932 |
| 500.4 | 2.73 | 2.14 | 84.39 | 827 733 4597 |
| 510.4 | 28.49 | 2.16 | -4.06 | 2724 750 – |
| 520.4 | 1.70 | 2.18 | -29.01 | 678 768 – |
| 530.4 | 1.82 | 2.19 | -6.40 | 716 785 – |
| 540.4 | 2.18 | 2.20 | -5.08 | 798 802 – |
| 550.4 | 2.00 | 2.22 | 11.47 | 779 819 1864 |
| 560.4 | 2.02 | 2.23 | -1.71 | 797 836 – |
| 570.4 | 2.11 | 2.24 | -1.39 | 828 853 – |
| 580.4 | 2.12 | 2.25 | -0.88 | 845 870 – |
| 590.4 | 2.15 | 2.26 | -0.16 | 865 887 – |
| 600.4 | 2.17 | 2.27 | 0.31 | 885 904 334 |
| 610.4 | 2.20 | 2.28 | 0.63 | 905 921 485 |
| 620.4 | 2.22 | 2.28 | 0.89 | 923 938 585 |
| 630.4 | 2.23 | 2.29 | 1.11 | 942 954 663 |
| 640.4 | 2.25 | 2.30 | 1.29 | 960 971 728 |
| 650.4 | 2.26 | 2.31 | 1.45 | 978 988 783 |
| 660.4 | 2.28 | 2.31 | 1.59 | 996 1004 832 |
| 670.4 | 2.29 | 2.32 | 1.71 | 1014 1021 877 |
| 680.4 | 2.30 | 2.32 | 1.82 | 1032 1037 918 |
| 690.4 | 2.31 | 2.33 | 1.92 | 1049 1054 956 |
| 700.4 | 2.32 | 2.34 | 2.01 | 1067 1070 992 |
| 710.4 | 2.33 | 2.34 | 2.09 | 1084 1087 1026 |
| 720.4 | 2.34 | 2.35 | 2.16 | 1101 1103 1059 |
| 730.4 | 2.35 | 2.35 | 2.23 | 1119 1120 1090 |
| 740.4 | 2.35 | 2.36 | 2.29 | 1136 1136 1120 |

Where some of the whole tensor's principal values are negative and others positive the crystal is hyperbolic, and guides light on cones. These are the ranges over which the number of negative values stays the same, leaving out those narrower than 3 cm⁻¹:

| From (cm⁻¹) | To (cm⁻¹) | Signs |
| --- | --- | --- |
| 81 | 84 | one principal value negative |
| 109 | 113 | one principal value negative |
| 159 | 165 | one principal value negative |
| 166 | 187 | one principal value negative |
| 226 | 229 | one principal value negative |
| 230 | 235 | one principal value negative |
| 240 | 244 | one principal value negative |
| 261 | 265 | one principal value negative |
| 339 | 363 | one principal value negative |
| 407 | 413 | one principal value negative |
| 417 | 421 | one principal value negative |
| 424 | 438 | one principal value negative |
| 502 | 505 | one principal value negative |
| 507 | 510 | one principal value negative |
| 517 | 528 | one principal value negative |
| 528 | 534 | one principal value negative |
| 535 | 542 | one principal value negative |
| 542 | 549 | one principal value negative |
| 551 | 564 | one principal value negative |
| 565 | 578 | one principal value negative |
| 579 | 588 | one principal value negative |
| 589 | 593 | one principal value negative |

A flat face binds a surface polariton near where ε rises through −1, and a small sphere resonates where it rises through −2. Taking each axis as if it were isotropic, and leaving out crossings that lie within 1 cm⁻¹ of a mode with strength along that axis:

| Axis | ε = −1 (cm⁻¹) | ε = −2 (cm⁻¹) |
| --- | --- | --- |
| x | 89, 92, 107, 112, 147, 214, 218, 356, 423, 512 | 88, 107, 111, 147, 208, 213, 352, 422 |
| y | 185, 212, 224, 232, 238, 263 | 182, 211, 222, 228, 262 |
| z | 199, 217, 413, 436, 505, 511, 534, 549, 563, 573, 580 | 199, 215, 413, 433, 505, 511, 534, 548, 559, 568 |

With a break of under 0.5 cm⁻¹ taken as none, the widest band in which ε is under −1 is 338.9–356.2 cm⁻¹ along x, 166.4–184.5 cm⁻¹ along y and 417.1–435.6 cm⁻¹ along z. Such a band can end within 1 cm⁻¹ of a mode, and so at a crossing that the table leaves out.

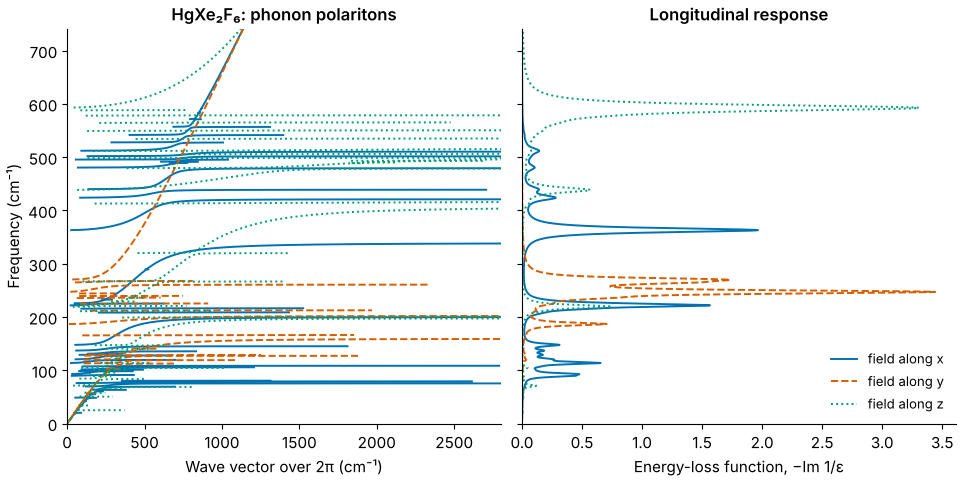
Left: the dispersion of light in polymorph S1 of HgXe2F6, without damping, for a field along each Cartesian axis. No wave travels where a curve is missing. Right: the energy-loss function with the assumed widths, which peaks at the longitudinal frequencies.

The widest ranges over which it is hyperbolic without a break, on a grid with steps of 0.12 cm⁻¹, are 339–363, 417–438 and 166–187 cm⁻¹.
